# Powder patterns and thermal motion: GeRh8Au3, polymorph F2-1

DFT here is VASP in r²SCAN+rVV10.

GeRh8Au3 is treated as an alloy, with no charges.

The phonons here are calculated in the learned interatomic potential that was used for the structure search.

A powder pattern is how a laboratory would recognise the phase. The lines' places follow from the cell by Bragg's law, λ = 2d sin θ, and their strengths from the structure factor F = Σ f·exp(−2π² g·U·g)·exp(2πi g·r), summed over the atoms. Here g is the reciprocal vector of length 1/d, r an atom's place, U its tensor of mean square displacements, and f its scattering strength. For X-rays f starts at the atomic number and falls with sin θ/λ, and for neutrons it's a fixed length, which doesn't grow with the atomic number. Both come from standard tables for neutral, natural atoms. The wavelength is set to λ = 1.5406 Å (copper Kα₁) throughout.

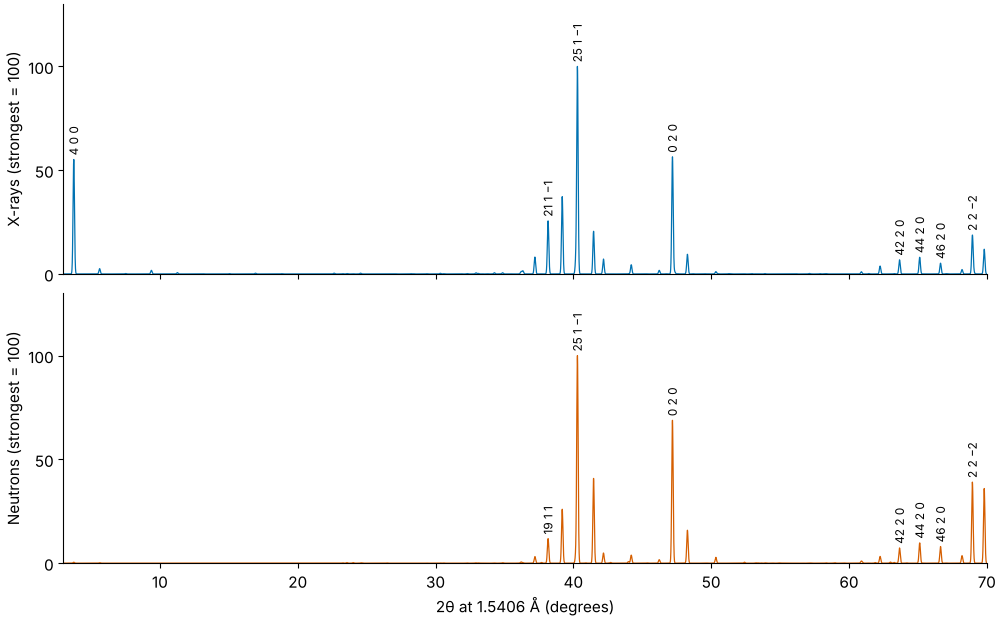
The calculated powder pattern of F2-1, for X-rays (top) and neutrons (bottom). Lines are given a full width of 0.12°, and some strong peaks are labelled, in the conventional cell of F2-1, by the reflection that adds the most at their top.

## Polymorph F2-1

The static cell is still the learned potential's, unrelaxed in DFT. In Cm, it has a = 94.260, b = 3.849 and c = 3.849 Å, with α = 90.0°, β = 92.3° and γ = 90.0°. No thermal expansion could be calculated for it, so that cell is used, and a warm sample's lines would shift.

Its harmonic phonons in the learned potential aren't all real as interpolated, so no thermal factors are applied, and the lines at high angles are too strong.

### The strongest X-ray line, worked through

For 4 0 0, d = 23.5455 Å, so 2θ = 3.75° and sin θ/λ = 0.0212 per Å. Each element's sum is over its atoms in the calculated cell of 48, and holds their phases.

| Element | f (electrons) | Sum, real part | Imaginary part |
| --- | --- | --- | --- |
| Ge | 31.85 | 1.815 | −0.771 |
| Rh | 44.83 | 3.823 | −4.897 |
| Au | 78.77 | −4.625 | 4.892 |

Adding f times each sum gives |F| = 195.5 electrons. The line's strength is |F|² times the number of equivalent reflections, 2, times the Lorentz and polarisation factor (1 + cos²2θ)/(sin²θ·cos θ) = 1865.6. Neutrons have the same form without the factor 1 + cos²2θ.

### Lines

From 2θ = 3.1° to 70°, 49 distinct reflections reach 1% of the strongest for X-rays or for neutrons. Reflections that overlap are listed apart.

| h k l | d (Å) | 2θ (°) | Equivalents | X-ray F (electrons) | X-ray strength (strongest = 100) | Neutron F (fm) | Neutron strength (strongest = 100) |
| --- | --- | --- | --- | --- | --- | --- | --- |
| 4 0 0 | 23.5455 | 3.75 | 2 | 195.5 | 100.0 | 3.0 | 0.9 |
| 6 0 0 | 15.6970 | 5.63 | 2 | 63.2 | 4.6 | 3.3 | 0.5 |
| 10 0 0 | 9.4182 | 9.38 | 2 | 86.9 | 3.1 | 0.6 | 0.0 |
| 12 0 0 | 7.8485 | 11.26 | 2 | 63.7 | 1.2 | 2.9 | 0.1 |
| 38 0 0 | 2.4785 | 36.21 | 2 | 279.6 | 2.0 | 29.9 | 1.0 |
| 15 1 1 | 2.4704 | 36.34 | 4 | 161.5 | 1.3 | 10.2 | 0.2 |
| 17 1 −1 | 2.4703 | 36.34 | 4 | 167.3 | 1.4 | 11.0 | 0.3 |
| 17 1 1 | 2.4145 | 37.21 | 4 | 390.6 | 7.3 | 37.9 | 3.1 |
| 19 1 −1 | 2.4145 | 37.21 | 4 | 397.0 | 7.5 | 39.0 | 3.2 |
| 19 1 1 | 2.3564 | 38.16 | 4 | 670.2 | 20.2 | 70.8 | 10.2 |
| 21 1 −1 | 2.3563 | 38.16 | 4 | 670.9 | 20.2 | 70.7 | 10.2 |
| 40 0 0 | 2.3545 | 38.19 | 2 | 556.5 | 6.9 | 59.9 | 3.7 |
| 21 1 1 | 2.2968 | 39.19 | 4 | 900.8 | 34.4 | 116.2 | 26.3 |
| 23 1 −1 | 2.2967 | 39.19 | 4 | 885.6 | 33.2 | 113.9 | 25.2 |
| 42 0 0 | 2.2424 | 40.18 | 2 | 763.0 | 11.7 | 91.4 | 7.8 |
| 23 1 1 | 2.2364 | 40.29 | 4 | 1500.0 | 89.7 | 230.6 | 98.5 |
| 25 1 −1 | 2.2364 | 40.30 | 4 | 1508.4 | 90.7 | 232.4 | 100.0 |
| 25 1 1 | 2.1759 | 41.47 | 4 | 706.9 | 18.7 | 152.5 | 40.9 |
| 27 1 −1 | 2.1759 | 41.47 | 4 | 705.3 | 18.6 | 151.5 | 40.4 |
| 44 0 0 | 2.1405 | 42.18 | 2 | 850.6 | 13.0 | 106.8 | 9.7 |
| 46 0 0 | 2.0474 | 44.20 | 2 | 702.8 | 8.0 | 98.6 | 7.7 |
| 48 0 0 | 1.9621 | 46.23 | 2 | 462.8 | 3.1 | 67.5 | 3.3 |
| 0 2 0 | 1.9246 | 47.19 | 2 | 1890.8 | 49.9 | 312.5 | 68.6 |
| 2 0 −2 | 1.9244 | 47.19 | 2 | 1890.0 | 49.9 | 312.3 | 68.5 |
| 2 2 0 | 1.9230 | 47.23 | 4 | 255.6 | 1.8 | 9.2 | 0.1 |
| 4 0 −2 | 1.9227 | 47.23 | 2 | 273.2 | 1.0 | 8.3 | 0.0 |
| 50 0 0 | 1.8836 | 48.28 | 2 | 1130.7 | 17.0 | 216.1 | 31.6 |
| 52 0 0 | 1.8112 | 50.34 | 2 | 409.0 | 2.0 | 94.2 | 5.6 |
| 40 2 0 | 1.4901 | 62.25 | 4 | 480.9 | 3.5 | 59.9 | 3.2 |
| 38 0 2 | 1.4900 | 62.26 | 2 | 478.8 | 1.7 | 59.6 | 1.6 |
| 42 0 −2 | 1.4900 | 62.26 | 2 | 482.9 | 1.7 | 60.2 | 1.6 |
| 42 2 0 | 1.4604 | 63.67 | 4 | 658.9 | 6.2 | 91.4 | 7.3 |
| 40 0 2 | 1.4604 | 63.67 | 2 | 658.0 | 3.1 | 91.2 | 3.6 |
| 44 0 −2 | 1.4603 | 63.67 | 2 | 659.6 | 3.1 | 91.6 | 3.7 |
| 44 2 0 | 1.4311 | 65.13 | 4 | 732.5 | 7.3 | 106.8 | 9.6 |
| 42 0 2 | 1.4311 | 65.13 | 2 | 736.7 | 3.7 | 107.7 | 4.9 |
| 46 0 −2 | 1.4310 | 65.13 | 2 | 727.8 | 3.6 | 105.8 | 4.7 |
| 46 2 0 | 1.4023 | 66.64 | 4 | 605.2 | 4.7 | 98.6 | 8.0 |
| 44 0 2 | 1.4022 | 66.64 | 2 | 613.1 | 2.4 | 100.0 | 4.1 |
| 48 0 −2 | 1.4022 | 66.65 | 2 | 597.0 | 2.3 | 97.3 | 3.9 |
| 48 2 0 | 1.3740 | 68.20 | 4 | 396.2 | 1.9 | 67.5 | 3.6 |
| 46 0 2 | 1.3739 | 68.20 | 2 | 388.1 | 0.9 | 65.4 | 1.7 |
| 50 0 −2 | 1.3739 | 68.21 | 2 | 403.4 | 1.0 | 69.4 | 1.9 |
| 2 2 −2 | 1.3608 | 68.95 | 4 | 1620.3 | 31.5 | 312.3 | 76.2 |
| 59 1 1 | 1.3598 | 69.01 | 4 | 329.5 | 1.3 | 43.0 | 1.4 |
| 61 1 −1 | 1.3597 | 69.01 | 4 | 333.0 | 1.3 | 43.8 | 1.5 |
| 50 2 0 | 1.3462 | 69.81 | 4 | 959.6 | 10.8 | 216.1 | 35.9 |
| 48 0 2 | 1.3461 | 69.81 | 2 | 950.6 | 5.3 | 214.4 | 17.6 |
| 52 0 −2 | 1.3461 | 69.82 | 2 | 968.7 | 5.5 | 217.8 | 18.2 |

## Limits

Texture, absorption, anomalous scattering and diffuse scattering are left out. No thermal factors or expansion could be calculated for F2-1, since too many of its interpolated phonons in the learned potential are imaginary. Neutrons are strongly absorbed by natural Rh, and that absorption is left out.


Relaxed in the learned potential, F2-1 has the same structure as S1, with no atom over 0.01 Å from its counterpart. So the thermal
  motion and expansion here are that one structure's, and can't tell those polymorphs apart.